# The search for the structures of BaCaPb4Br2O5

The nominal charges in BaCaPb4Br2O5 are Ba +2, Ca +2, Pb +2, Br -1 and O -2. A search relaxed 28182 starts, in cells of up to 52 atoms, and found 3083 distinct states, numbered from the lowest. These energies come from a learned interatomic potential, not from DFT, and are for static structures at zero pressure. They are in meV per atom above the lowest state. A structure is given by its space group, its conventional cell in Å and degrees, and one atom of each site, with its Wyckoff position and fractional coordinates. Wave vectors and meshes refer to the primitive cell that was calculated, which isn't always the one printed. An atom's neighbours are those within 1.2 times the distance of its nearest, with each distance scaled by the two atoms' covalent radii, and any within the sum of those radii.

## The course of the search

Of the states, 3 lie within 5 meV/atom of the lowest, 3 within 10, 37 within 25, 811 within 50 and 1922 within 100. After the first search, 3 more lineages each began from starts of their own, and then all were merged. Before the merger the first search ended at +3.3 meV/atom, and the others at +18.7, +18.7 and +18.7. No start reached the lowest state directly: it came from changing or reordering another, so a lower state may well exist. Within 50 meV/atom of it, starts reached 809 states, 525 of them only once and 59 twice. By the Chao1 estimate about 2292 more in that range were missed.

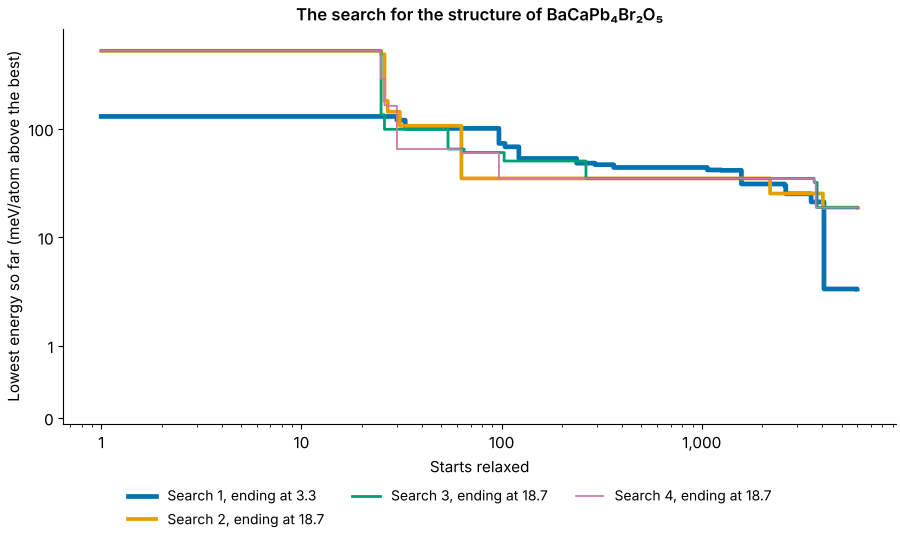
The lowest energy against the number of starts in 4 independent searches, which ended at 3.3, 18.7, 18.7 and 18.7 meV/atom above the lowest state. They were then merged, and 3,960 more starts, not shown, lowered it by 3.3 meV/atom. The energy axis is linear up to 1 meV/atom and logarithmic above.

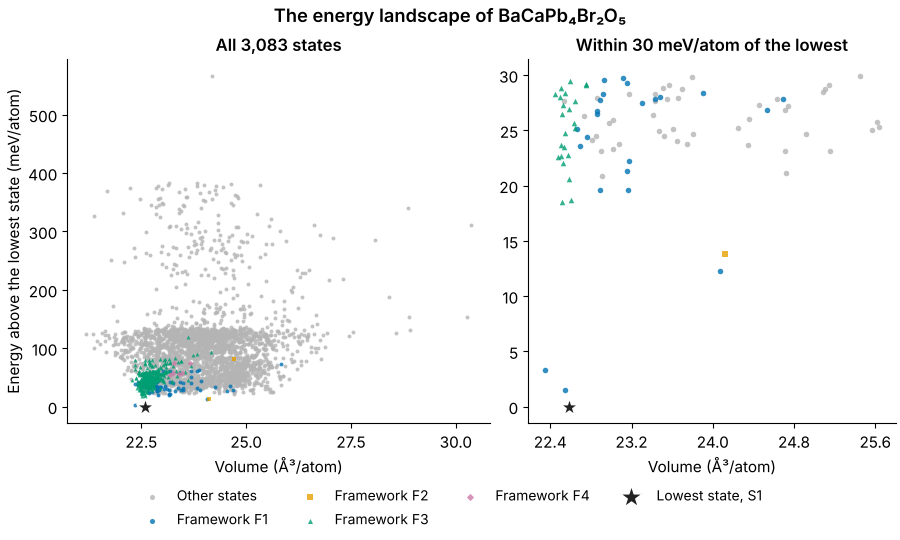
The energy and volume of the 3,083 states that the search relaxed fully, of which 93 lie within 30 meV/atom of the lowest. The lowest, S1, has space group Pnma and 22.59 Å³/atom. Only the lower starts were followed to the end, so high states are under-counted. A framework's colour marks any state that loosely matches its geometry, in a cell of any size.

## The low-lying structures

S1, with 52 atoms in the cell that was calculated:
Pnma; a 13.226, b 14.972, c 5.931, α 90.0, β 90.0, γ 90.0
Ba 4c 0.737 0.250 0.813
Ca 4c 0.936 0.250 0.330
Pb 8d 0.976 0.114 0.788
Pb 8d 0.818 0.048 0.285
Br 8d 0.615 0.122 0.232
O 8d 0.851 0.143 0.545
O 4c 0.527 0.250 0.790
O 8d 0.631 0.849 0.558
Ba has 7 Br/O at 2.71–3.53 Å; Ca has 7 Br/O at 2.34–3.07 Å; Pb has 3 Br/O at 2.14–2.92 Å.
Volume 22.59 Å³/atom. Energy 0.0 meV/atom.
By those neighbours, no two Ba share an anion; no two Ca share an anion; the Pb polyhedra share corners with one another and form chains. All the bonds between cations and anions together form sheets.

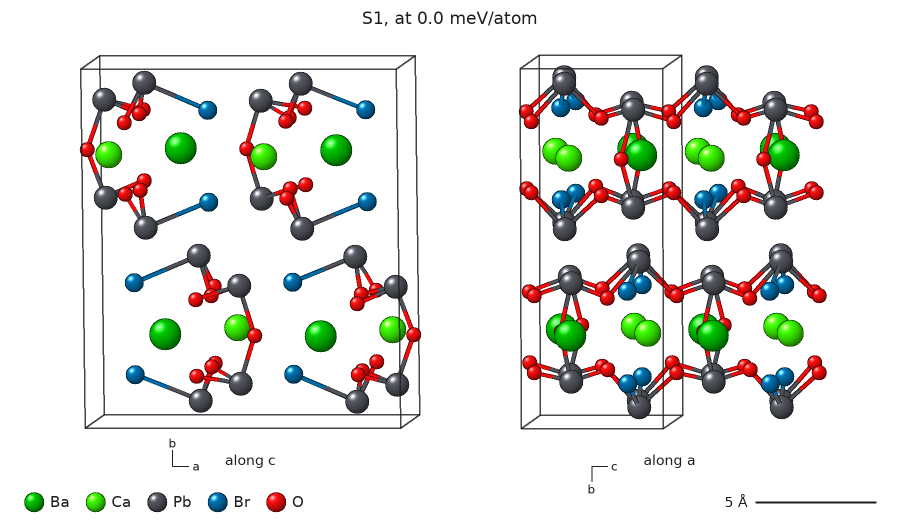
S1, at 0.0 meV/atom, seen along c (left) and along a (right), with its conventional cell outlined. The bonds of Ba and Ca are left out.

S2, with 52 atoms in the cell that was calculated:
Pnma; a 13.271, b 14.941, c 5.913, α 90.0, β 90.0, γ 90.0
Ba 4c 0.988 0.750 0.798
Ca 4c 0.187 0.750 0.316
Pb 8d 0.226 0.613 0.775
Pb 8d 0.070 0.548 0.269
Br 8d 0.867 0.623 0.239
O 8d 0.103 0.643 0.531
O 4c 0.778 0.750 0.797
O 8d 0.381 0.349 0.543
Ba has 7 Br/O at 2.71–3.60 Å; Ca has 7 Br/O at 2.34–3.07 Å; Pb has 3 Br/O at 2.15–2.92 Å.
Volume 22.55 Å³/atom. Energy +1.5 meV/atom.
By those neighbours, no two Ba share an anion; no two Ca share an anion; the Pb polyhedra share corners with one another and form chains. All the bonds between cations and anions together form sheets.

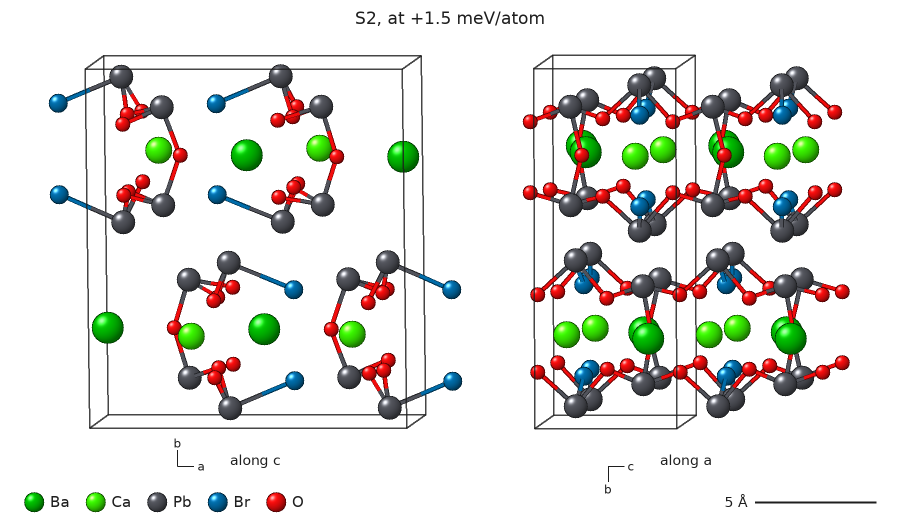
S2, at +1.5 meV/atom, seen along c (left) and along a (right), with its conventional cell outlined. The bonds of Ba and Ca are left out.

S3, with 26 atoms in the cell that was calculated:
P21/m; a 5.896, b 14.790, c 6.664, α 90.0, β 91.2, γ 90.0
Ba 2e 0.763 0.250 0.474
Ca 2e 0.296 0.250 0.875
Pb 4f 0.764 0.112 0.952
Pb 4f 0.253 0.046 0.637
Br 4f 0.245 0.125 0.237
O 4f 0.024 0.149 0.735
O 2e 0.703 0.250 0.057
O 4f 0.512 0.143 0.710
Ba has 7 Br/O at 2.70–3.77 Å; Ca has 7 Br/O at 2.33–3.06 Å; Pb has 3 Br/O at 2.14–2.92 Å.
Volume 22.34 Å³/atom. Energy +3.3 meV/atom.
By those neighbours, no two Ba share an anion; no two Ca share an anion; the Pb polyhedra share corners with one another and form chains. All the bonds between cations and anions together form sheets.

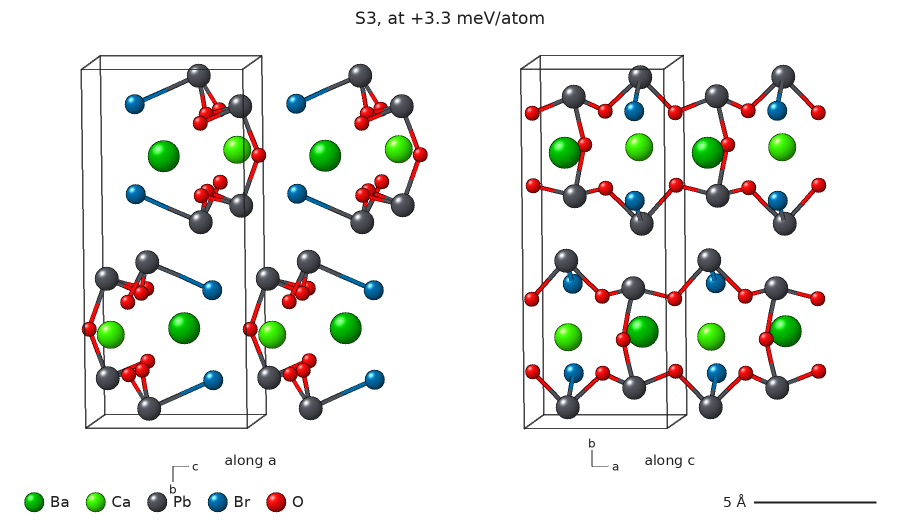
S3, at +3.3 meV/atom, seen along a (left) and along c (right), with its conventional cell outlined. The bonds of Ba and Ca are left out.

S4, with 52 atoms in the cell that was calculated:
P-1; a 5.947, b 13.117, c 16.708, α 104.7, β 96.5, γ 90.0
Ba 2i 0.257 0.341 0.231
Ba 2i 0.610 0.159 0.769
Ca 2i 0.741 0.142 0.232
Ca 2i 0.093 0.358 0.768
Pb 2i 0.243 0.059 0.105
Pb 2i 0.676 0.441 0.895
Pb 2i 0.726 0.197 0.043
Pb 2i 0.079 0.179 0.581
Pb 2i 0.845 0.321 0.419
Pb 2i 0.593 0.354 0.640
Pb 2i 0.324 0.146 0.360
Pb 2i 0.801 0.697 0.043
Br 2i 0.802 0.423 0.116
Br 2i 0.228 0.077 0.884
Br 2i 0.169 0.993 0.639
Br 2i 0.894 0.507 0.361
O 2i 0.494 0.193 0.131
O 2i 0.287 0.552 0.234
O 2i 0.396 0.323 0.862
O 2i 0.985 0.177 0.138
O 2i 0.911 0.307 0.869
O 2i 0.638 0.948 0.767
O 2i 0.336 0.260 0.678
O 2i 0.556 0.263 0.330
O 2i 0.846 0.237 0.670
O 2i 0.041 0.240 0.323
Ba has 7 Br/O at 2.67–3.57 Å; Ca has 7 Br/O at 2.34–3.12 Å; Pb has 3 Br/O at 2.14–2.93 Å.
Volume 24.07 Å³/atom. Energy +12.3 meV/atom.
By those neighbours, no two Ba share an anion; no two Ca share an anion; the Pb polyhedra share corners with one another and form chains. All the bonds between cations and anions together form sheets.

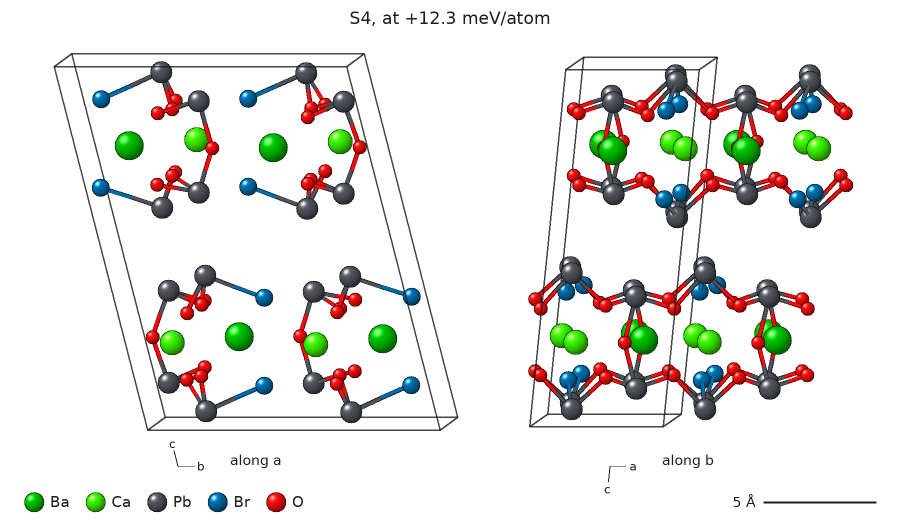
S4, at +12.3 meV/atom, seen along a (left) and along b (right), with its conventional cell outlined. The bonds of Ba and Ca are left out.

S5, with 52 atoms in the cell that was calculated:
P-1; a 5.935, b 13.140, c 16.768, α 104.9, β 96.9, γ 90.1
Ba 2i 0.774 0.591 0.231
Ba 2i 0.115 0.909 0.769
Ca 2i 0.257 0.392 0.232
Ca 2i 0.599 0.107 0.767
Pb 2i 0.757 0.309 0.105
Pb 2i 0.186 0.191 0.893
Pb 2i 0.244 0.445 0.043
Pb 2i 0.714 0.055 0.957
Pb 2i 0.580 0.927 0.581
Pb 2i 0.364 0.571 0.418
Pb 2i 0.097 0.102 0.639
Pb 2i 0.841 0.396 0.359
Br 2i 0.303 0.672 0.115
Br 2i 0.724 0.828 0.885
Br 2i 0.654 0.741 0.639
Br 2i 0.387 0.755 0.356
O 2i 0.010 0.442 0.130
O 2i 0.785 0.803 0.235
O 2i 0.905 0.072 0.860
O 2i 0.501 0.427 0.139
O 2i 0.420 0.058 0.869
O 2i 0.127 0.698 0.767
O 2i 0.840 0.008 0.677
O 2i 0.073 0.512 0.329
O 2i 0.349 0.986 0.669
O 2i 0.559 0.491 0.322
Ba has 7 Br/O at 2.67–3.63 Å; Ca has 7 Br/O at 2.33–3.11 Å; Pb has 3 Br/O at 2.14–2.92 Å.
Volume 24.12 Å³/atom. Energy +13.8 meV/atom.
By those neighbours, no two Ba share an anion; no two Ca share an anion; the Pb polyhedra share corners with one another and form chains. All the bonds between cations and anions together form sheets.

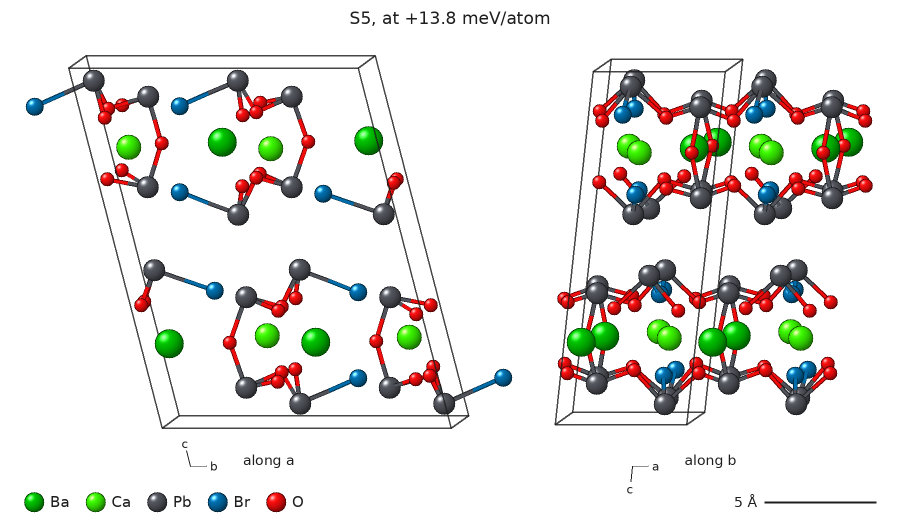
S5, at +13.8 meV/atom, seen along a (left) and along b (right), with its conventional cell outlined. The bonds of Ba and Ca are left out.

S6, with 52 atoms in the cell that was calculated:
P-1; a 6.869, b 12.224, c 13.952, α 91.7, β 91.3, γ 90.4
Ba 2i 0.454 0.766 0.648
Ba 2i 0.301 0.263 0.613
Ca 2i 0.163 0.765 0.908
Ca 2i 0.065 0.263 0.875
Pb 2i 0.028 0.002 0.742
Pb 2i 0.470 0.045 0.779
Pb 2i 0.762 0.982 0.991
Pb 2i 0.018 0.546 0.740
Pb 2i 0.459 0.508 0.775
Pb 2i 0.766 0.520 0.995
Pb 2i 0.265 0.973 0.492
Pb 2i 0.262 0.520 0.489
Br 2i 0.488 0.754 0.051
Br 2i 0.769 0.772 0.821
Br 2i 0.788 0.273 0.703
Br 2i 0.990 0.745 0.573
O 2i 0.983 0.118 0.970
O 2i 0.218 0.152 0.766
O 2i 0.285 0.964 0.653
O 2i 0.248 0.943 0.856
O 2i 0.032 0.622 0.994
O 2i 0.269 0.654 0.784
O 2i 0.251 0.476 0.647
O 2i 0.205 0.437 0.846
O 2i 0.463 0.117 0.504
O 2i 0.524 0.617 0.521
Ba has 6 Br/O at 2.56–3.55 Å; Ca has 6 Br/O at 2.28–3.22 Å; Pb has 3 O at 2.18–2.38 Å.
Volume 22.51 Å³/atom. Energy +18.5 meV/atom.
By those neighbours, the Ba polyhedra share corners and edges with one another and form chains; the Ca polyhedra share corners and edges with one another and form chains; the Pb polyhedra share corners, edges and faces with one another and form chains. All the bonds between cations and anions together form a three-dimensional network.

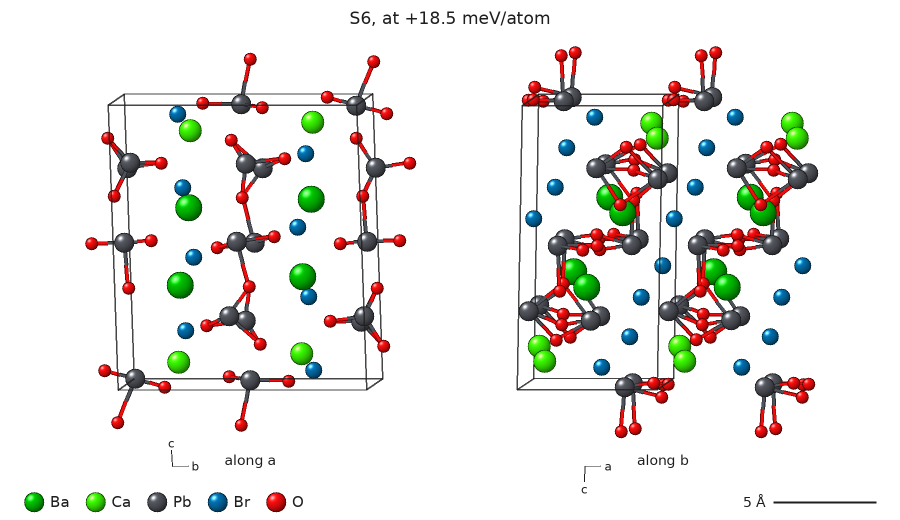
S6, at +18.5 meV/atom, seen along a (left) and along b (right), with its conventional cell outlined. The bonds of Ba and Ca are left out.

S7, with 52 atoms in the cell that was calculated:
Pc; a 6.893, b 12.257, c 15.374, α 90.0, β 115.2, γ 90.0
Ba 2a 0.061 0.981 0.694
Ba 2a 0.972 0.479 0.725
Ca 2a 0.572 0.992 0.954
Ca 2a 0.511 0.490 0.984
Pb 2a 0.074 0.739 0.851
Pb 2a 0.483 0.707 0.818
Pb 2a 0.536 0.758 0.586
Pb 2a 0.990 0.725 0.565
Pb 2a 0.072 0.206 0.856
Pb 2a 0.475 0.246 0.818
Pb 2a 0.530 0.223 0.581
Pb 2a 0.986 0.263 0.567
Br 2a 0.220 0.989 0.526
Br 2a 0.692 0.972 0.788
Br 2a 0.348 0.499 0.637
Br 2a 0.817 0.481 0.894
O 2a 0.768 0.625 0.598
O 2a 0.280 0.596 0.859
O 2a 0.396 0.816 0.921
O 2a 0.152 0.771 0.723
O 2a 0.750 0.859 0.547
O 2a 0.793 0.123 0.580
O 2a 0.312 0.099 0.842
O 2a 0.366 0.311 0.931
O 2a 0.128 0.281 0.727
O 2a 0.719 0.361 0.566
Ba has 6 Br/O at 2.57–3.42 Å; Ca has 6 Br/O at 2.30–3.08 Å; Pb has 3 O at 2.19–2.36 Å.
Volume 22.60 Å³/atom. Energy +18.7 meV/atom.
By those neighbours, no two Ba share an anion; no two Ca share an anion; the Pb polyhedra share corners, edges and faces with one another and form chains. All the bonds between cations and anions together form a three-dimensional network.

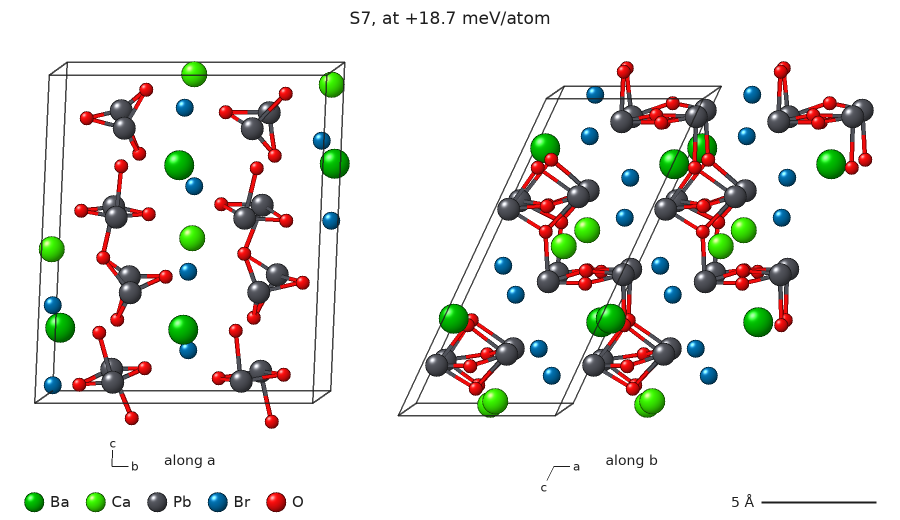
S7, at +18.7 meV/atom, seen along a (left) and along b (right), with its conventional cell outlined. The bonds of Ba and Ca are left out.

S8, with 52 atoms in the cell that was calculated:
P1; a 5.947, b 13.040, c 15.537, α 88.8, β 89.5, γ 89.7
Ba 0.208 0.729 0.703
Ba 0.691 0.780 0.244
Ba 0.312 0.226 0.763
Ba 0.808 0.280 0.263
Ca 0.680 0.924 0.735
Ca 0.176 0.578 0.249
Ca 0.830 0.428 0.752
Ca 0.328 0.082 0.264
Pb 0.219 0.925 0.871
Pb 0.712 0.542 0.118
Pb 0.729 0.720 0.875
Pb 0.214 0.709 0.059
Pb 0.215 0.686 0.445
Pb 0.728 0.826 0.531
Pb 0.714 0.539 0.382
Pb 0.220 0.991 0.611
Pb 0.282 0.482 0.882
Pb 0.785 0.050 0.130
Pb 0.783 0.312 0.951
Pb 0.285 0.195 0.067
Pb 0.277 0.196 0.458
Pb 0.782 0.320 0.559
Pb 0.783 0.034 0.393
Pb 0.280 0.464 0.619
Br 0.707 0.839 0.017
Br 0.223 0.898 0.156
Br 0.273 0.898 0.395
Br 0.726 0.618 0.642
Br 0.772 0.114 0.865
Br 0.214 0.405 0.112
Br 0.234 0.400 0.375
Br 0.719 0.117 0.620
O 0.465 0.808 0.817
O 0.189 0.523 0.748
O 0.442 0.647 0.155
O 0.953 0.829 0.813
O 0.959 0.661 0.150
O 0.701 0.993 0.261
O 0.445 0.647 0.345
O 0.469 0.864 0.620
O 0.959 0.664 0.352
O 0.953 0.876 0.629
O 0.560 0.376 0.854
O 0.299 0.011 0.749
O 0.537 0.177 0.163
O 0.048 0.353 0.863
O 0.058 0.155 0.170
O 0.782 0.487 0.251
O 0.542 0.163 0.370
O 0.552 0.362 0.661
O 0.052 0.144 0.361
O 0.042 0.338 0.653
Ba has 7 to 9 Br/O at 2.59–3.86 Å (uncounted ones from 3.81); Ca has 6 or 7 Br/O at 2.28–3.28 Å; Pb has 3 or 4 Br/O at 2.13–3.29 Å (uncounted ones from 3.33).
Volume 23.16 Å³/atom. Energy +19.6 meV/atom.
By those neighbours, the Ba polyhedra share corners with one another and form isolated groups and chains; no two Ca share an anion; the Pb polyhedra share corners with one another and form chains. All the bonds between cations and anions together form sheets.

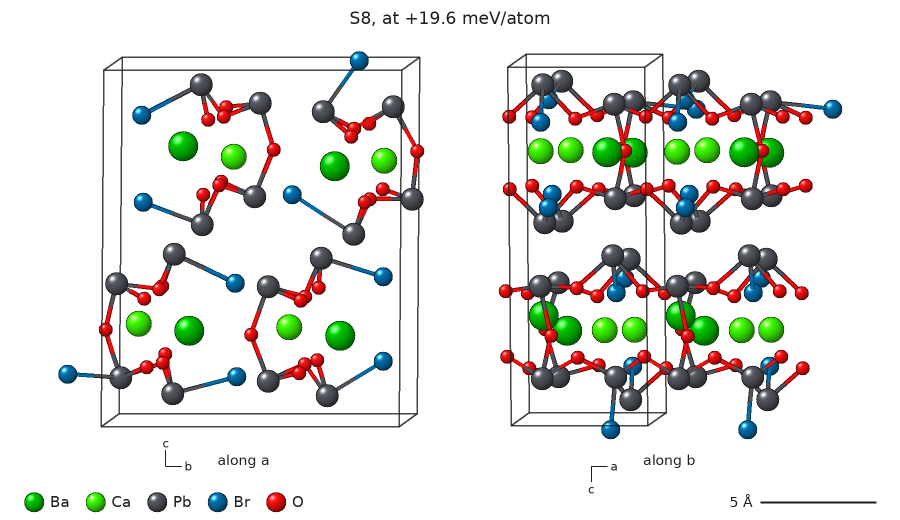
S8, at +19.6 meV/atom, seen along a (left) and along b (right), with its conventional cell outlined. The bonds of Ba and Ca are left out.

S9, with 52 atoms in the cell that was calculated:
P1; a 5.961, b 6.502, c 30.927, α 85.3, β 85.4, γ 87.9
Ba 0.624 0.595 0.889
Ba 0.777 0.399 0.618
Ba 0.358 0.430 0.373
Ba 0.973 0.590 0.132
Ca 0.090 0.050 0.876
Ca 0.316 0.002 0.617
Ca 0.820 0.828 0.372
Ca 0.515 0.192 0.130
Pb 0.667 0.140 0.812
Pb 0.760 0.891 0.684
Pb 0.957 0.614 0.789
Pb 0.233 0.195 0.716
Pb 0.311 0.272 0.519
Pb 0.032 0.770 0.979
Pb 0.814 0.948 0.551
Pb 0.520 0.080 0.942
Pb 0.376 0.933 0.305
Pb 0.958 0.077 0.197
Pb 0.904 0.631 0.273
Pb 0.428 0.383 0.229
Pb 0.509 0.464 0.031
Pb 0.824 0.561 0.471
Pb 0.013 0.143 0.063
Pb 0.320 0.888 0.438
Br 0.427 0.675 0.795
Br 0.245 0.608 0.675
Br 0.305 0.676 0.552
Br 0.014 0.353 0.949
Br 0.887 0.209 0.310
Br 0.443 0.796 0.185
Br 0.511 0.882 0.059
Br 0.833 0.166 0.434
O 0.906 0.346 0.838
O 0.465 0.165 0.873
O 0.024 0.121 0.666
O 0.882 0.858 0.834
O 0.509 0.143 0.670
O 0.728 0.817 0.617
O 0.062 0.165 0.569
O 0.299 0.831 0.929
O 0.550 0.187 0.565
O 0.818 0.879 0.929
O 0.113 0.704 0.323
O 0.406 0.014 0.371
O 0.220 0.306 0.179
O 0.627 0.684 0.320
O 0.706 0.328 0.183
O 0.925 0.008 0.129
O 0.261 0.362 0.082
O 0.072 0.669 0.421
O 0.748 0.383 0.079
O 0.584 0.648 0.424
Ba has 6 or 7 Br/O at 2.64–3.80 Å (uncounted ones from 3.79); Ca has 6 or 7 Br/O at 2.32–3.12 Å; Pb has 3 or 4 Br/O at 2.13–3.16 Å.
Volume 22.89 Å³/atom. Energy +19.6 meV/atom.
By those neighbours, the Ba polyhedra share corners with one another and form isolated groups and chains; no two Ca share an anion; the Pb polyhedra share corners with one another and form chains and sheets. All the bonds between cations and anions together form sheets.

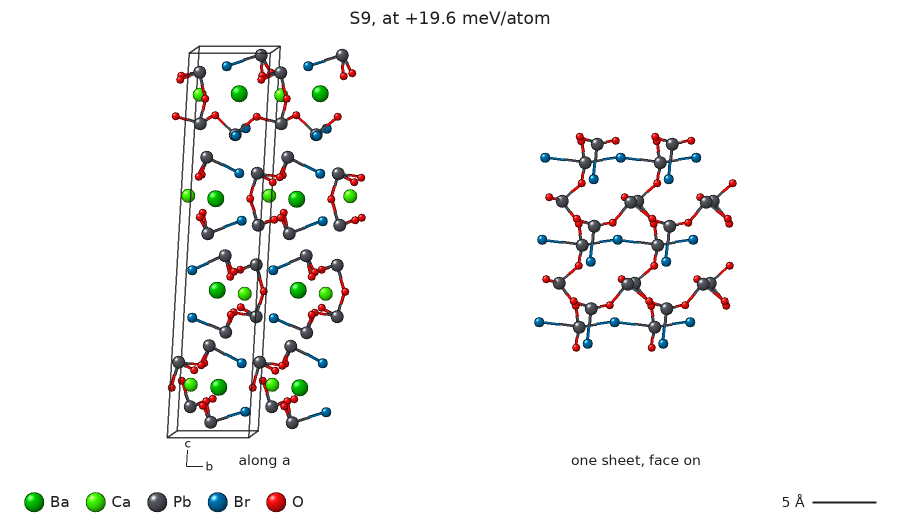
S9, at +19.6 meV/atom, seen along a (left) and as one sheet, face on (right), with its conventional cell outlined. The bonds of Ba and Ca are left out.

S10, with 52 atoms in the cell that was calculated:
Pc; a 7.694, b 12.242, c 13.777, α 90.0, β 115.2, γ 90.0
Ba 2a 0.611 0.986 0.460
Ba 2a 0.544 0.518 0.007
Ca 2a 0.091 0.994 0.205
Ca 2a 0.027 0.494 0.237
Pb 2a 0.283 0.211 0.456
Pb 2a 0.357 0.249 0.254
Pb 2a 0.823 0.244 0.224
Pb 2a 0.870 0.274 0.998
Pb 2a 0.300 0.746 0.454
Pb 2a 0.367 0.710 0.250
Pb 2a 0.837 0.780 0.228
Pb 2a 0.861 0.733 0.998
Br 2a 0.951 0.013 0.385
Br 2a 0.433 0.994 0.151
Br 2a 0.716 0.508 0.316
Br 2a 0.201 0.492 0.081
O 2a 0.800 0.375 0.107
O 2a 0.129 0.315 0.308
O 2a 0.310 0.103 0.337
O 2a 0.539 0.285 0.427
O 2a 0.898 0.140 0.117
O 2a 0.843 0.876 0.094
O 2a 0.161 0.820 0.293
O 2a 0.280 0.601 0.352
O 2a 0.558 0.775 0.415
O 2a 0.858 0.639 0.133
Ba has 6 Br/O at 2.56–3.45 Å; Ca has 6 Br/O at 2.30–3.11 Å; Pb has 3 O at 2.19–2.36 Å.
Volume 22.58 Å³/atom. Energy +20.6 meV/atom.
By those neighbours, no two Ba share an anion; no two Ca share an anion; the Pb polyhedra share corners, edges and faces with one another and form chains. All the bonds between cations and anions together form a three-dimensional network.

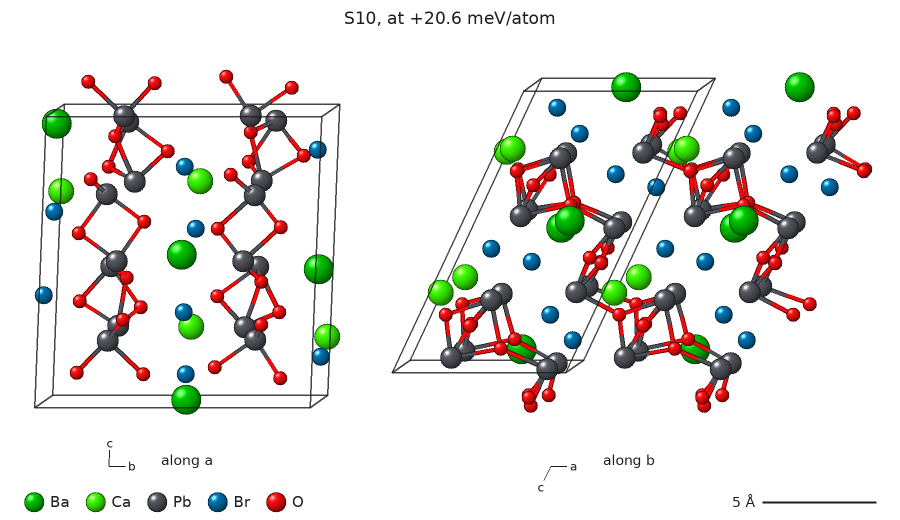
S10, at +20.6 meV/atom, seen along a (left) and along b (right), with its conventional cell outlined. The bonds of Ba and Ca are left out.

S11, with 26 atoms in the cell that was calculated:
Pc; a 7.009, b 6.178, c 15.243, α 90.0, β 115.5, γ 90.0
Ba 2a 0.483 0.453 0.748
Ca 2a 0.006 0.523 0.509
Pb 2a 0.539 0.939 0.890
Pb 2a 0.947 0.941 0.858
Pb 2a 0.449 0.978 0.602
Pb 2a 0.999 0.987 0.624
Br 2a 0.757 0.489 0.624
Br 2a 0.229 0.427 0.884
O 2a 0.845 0.121 0.964
O 2a 0.761 0.685 0.890
O 2a 0.202 0.220 0.593
O 2a 0.243 0.748 0.630
O 2a 0.611 0.044 0.762
Ba has 6 Br/O at 2.60–3.28 Å; Ca has 6 Br/O at 2.28–2.96 Å; Pb has 3 O at 2.20–2.32 Å.
Volume 22.91 Å³/atom. Energy +20.9 meV/atom.
By those neighbours, no two Ba share an anion; no two Ca share an anion; the Pb polyhedra share corners, edges and faces with one another and form chains. All the bonds between cations and anions together form a three-dimensional network.

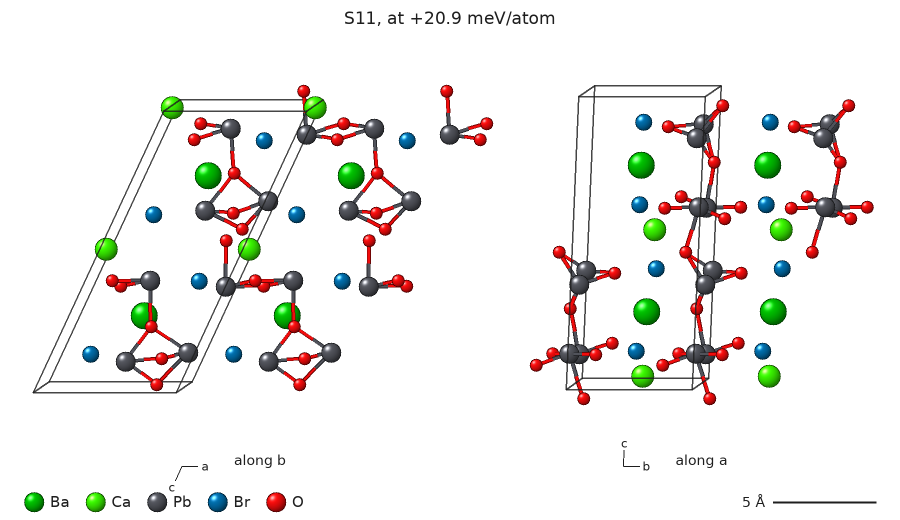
S11, at +20.9 meV/atom, seen along b (left) and along a (right), with its conventional cell outlined. The bonds of Ba and Ca are left out.

S12, with 26 atoms in the cell that was calculated:
P1; a 5.984, b 8.851, c 12.894, α 89.9, β 90.0, γ 70.3
Ba 0.724 0.672 0.591
Ba 0.563 0.673 0.091
Ca 0.047 0.673 0.892
Ca 0.240 0.672 0.392
Pb 0.013 0.033 0.509
Pb 0.274 0.312 0.009
Pb 0.714 0.427 0.851
Pb 0.468 0.920 0.851
Pb 0.913 0.034 0.009
Pb 0.374 0.311 0.510
Pb 0.819 0.426 0.351
Pb 0.572 0.918 0.351
Br 0.975 0.925 0.717
Br 0.227 0.420 0.718
Br 0.059 0.925 0.217
Br 0.313 0.419 0.217
O 0.879 0.848 0.459
O 0.231 0.850 0.959
O 0.407 0.497 0.959
O 0.929 0.482 0.981
O 0.671 0.673 0.801
O 0.738 0.864 0.981
O 0.358 0.863 0.481
O 0.549 0.481 0.481
O 0.056 0.495 0.459
O 0.616 0.672 0.301
Ba has 7 Br/O at 2.68–3.50 Å; Ca has 7 Br/O at 2.34–3.10 Å; Pb has 3 Br/O at 2.13–2.89 Å.
Volume 24.72 Å³/atom. Energy +21.1 meV/atom.
By those neighbours, no two Ba share an anion; no two Ca share an anion; the Pb polyhedra share corners with one another and form chains. All the bonds between cations and anions together form sheets.

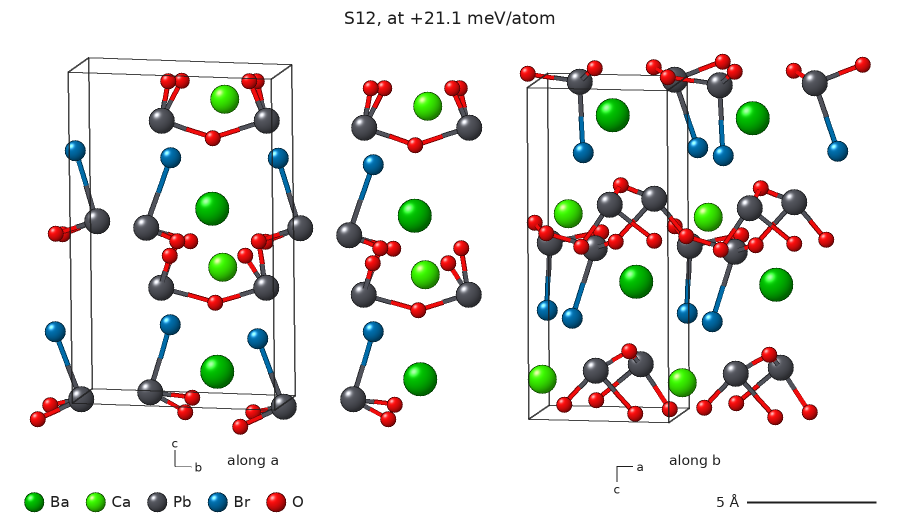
S12, at +21.1 meV/atom, seen along a (left) and along b (right), with its conventional cell outlined. The bonds of Ba and Ca are left out.

S13, with 52 atoms in the cell that was calculated:
P1; a 5.940, b 13.057, c 15.534, α 91.2, β 90.3, γ 91.1
Ba 0.205 0.276 0.248
Ba 0.790 0.722 0.734
Ba 0.316 0.776 0.230
Ba 0.751 0.226 0.791
Ca 0.681 0.073 0.242
Ca 0.329 0.925 0.742
Ca 0.826 0.577 0.227
Ca 0.283 0.421 0.759
Pb 0.215 0.037 0.374
Pb 0.782 0.975 0.611
Pb 0.724 0.204 0.433
Pb 0.276 0.806 0.544
Pb 0.276 0.817 0.936
Pb 0.726 0.182 0.047
Pb 0.786 0.964 0.874
Pb 0.217 0.034 0.110
Pb 0.282 0.544 0.361
Pb 0.752 0.422 0.624
Pb 0.785 0.690 0.424
Pb 0.236 0.216 0.621
Pb 0.242 0.322 0.963
Pb 0.782 0.693 0.033
Pb 0.751 0.486 0.886
Pb 0.280 0.532 0.097
Br 0.737 0.396 0.341
Br 0.222 0.605 0.622
Br 0.239 0.616 0.867
Br 0.764 0.393 0.100
Br 0.712 0.899 0.378
Br 0.248 0.116 0.852
Br 0.229 0.332 0.477
Br 0.729 0.897 0.113
O 0.950 0.143 0.336
O 0.203 0.488 0.229
O 0.057 0.871 0.641
O 0.468 0.156 0.342
O 0.542 0.845 0.634
O 0.699 0.510 0.747
O 0.049 0.858 0.834
O 0.955 0.143 0.147
O 0.537 0.840 0.842
O 0.468 0.158 0.139
O 0.040 0.671 0.330
O 0.284 0.982 0.241
O 0.012 0.322 0.682
O 0.559 0.649 0.321
O 0.499 0.310 0.677
O 0.699 0.019 0.744
O 0.015 0.372 0.867
O 0.044 0.659 0.122
O 0.498 0.361 0.873
O 0.555 0.640 0.130
Ba has 7 or 9 Br/O at 2.58–3.83 Å (uncounted ones from 3.80); Ca has 6 or 7 Br/O at 2.27–3.26 Å; Pb has 3 Br/O at 2.13–3.17 Å.
Volume 23.16 Å³/atom. Energy +21.3 meV/atom.
By those neighbours, the Ba polyhedra share corners with one another and form isolated groups and chains; no two Ca share an anion; the Pb polyhedra share corners with one another and form chains. All the bonds between cations and anions together form sheets.

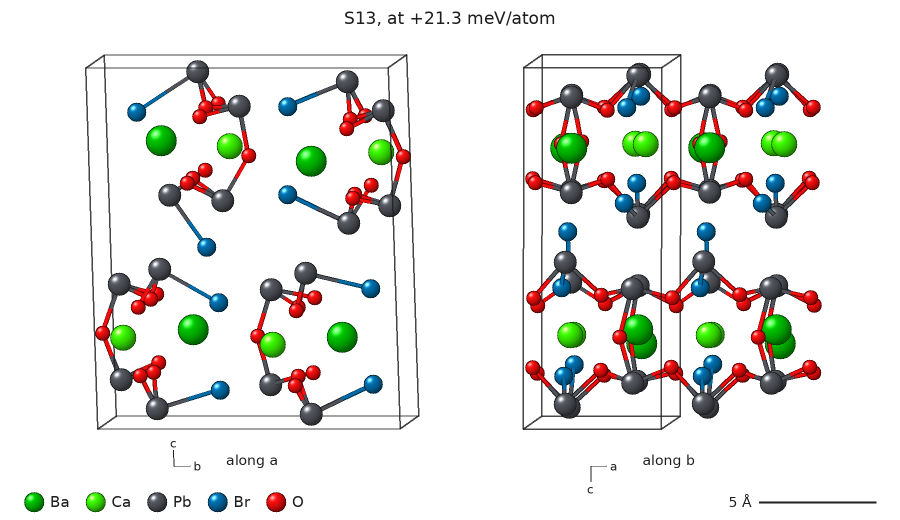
S13, at +21.3 meV/atom, seen along a (left) and along b (right), with its conventional cell outlined. The bonds of Ba and Ca are left out.

S14, with 52 atoms in the cell that was calculated:
P1; a 6.880, b 12.223, c 13.934, α 90.8, β 90.9, γ 90.1
Ba 0.545 0.657 0.838
Ba 0.397 0.161 0.807
Ba 0.324 0.689 0.099
Ba 0.880 0.194 0.309
Ca 0.793 0.667 0.581
Ca 0.689 0.163 0.548
Ca 0.020 0.694 0.359
Ca 0.179 0.188 0.052
Pb 0.381 0.884 0.677
Pb 0.822 0.926 0.712
Pb 0.106 0.437 0.950
Pb 0.584 0.400 0.969
Pb 0.390 0.418 0.682
Pb 0.831 0.380 0.714
Pb 0.113 0.900 0.944
Pb 0.581 0.951 0.961
Pb 0.884 0.926 0.184
Pb 0.322 0.974 0.217
Pb 0.618 0.456 0.453
Pb 0.086 0.410 0.467
Pb 0.876 0.477 0.193
Pb 0.313 0.429 0.227
Pb 0.617 0.910 0.444
Pb 0.094 0.945 0.461
Br 0.087 0.155 0.632
Br 0.340 0.685 0.505
Br 0.873 0.179 0.892
Br 0.061 0.649 0.753
Br 0.575 0.194 0.134
Br 0.834 0.667 0.025
Br 0.383 0.174 0.392
Br 0.628 0.700 0.275
O 0.644 0.496 0.613
O 0.367 0.535 0.977
O 0.322 0.302 0.938
O 0.634 0.777 0.690
O 0.595 0.443 0.810
O 0.601 0.984 0.598
O 0.306 0.044 0.962
O 0.386 0.808 0.942
O 0.582 0.272 0.671
O 0.565 0.968 0.801
O 0.077 0.081 0.183
O 0.889 0.554 0.451
O 0.815 0.315 0.471
O 0.100 0.378 0.107
O 0.061 0.379 0.310
O 0.124 0.583 0.228
O 0.836 0.044 0.431
O 0.875 0.809 0.482
O 0.138 0.874 0.103
O 0.094 0.880 0.305
Ba has 6 Br/O at 2.53–3.64 Å (uncounted ones from 3.64); Ca has 6 Br/O at 2.29–3.29 Å; Pb has 3 O at 2.18–2.38 Å.
Volume 22.53 Å³/atom. Energy +22.0 meV/atom.
By those neighbours, the Ba polyhedra share corners and edges with one another and form isolated groups and chains; the Ca polyhedra share corners and edges with one another and form isolated groups and chains; the Pb polyhedra share corners, edges and faces with one another and form chains. All the bonds between cations and anions together form a three-dimensional network.

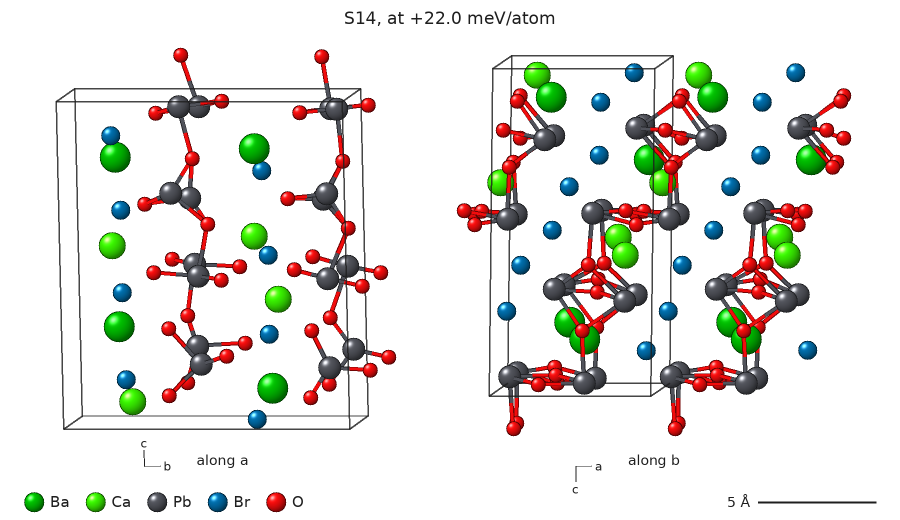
S14, at +22.0 meV/atom, seen along a (left) and along b (right), with its conventional cell outlined. The bonds of Ba and Ca are left out.

S15, with 52 atoms in the cell that was calculated:
P1; a 5.960, b 6.502, c 31.141, α 87.8, β 89.3, γ 87.9
Ba 0.335 0.517 0.895
Ba 0.738 0.484 0.609
Ba 0.236 0.453 0.372
Ba 0.767 0.565 0.133
Ca 0.795 0.971 0.880
Ca 0.277 0.084 0.610
Ca 0.697 0.851 0.371
Ca 0.308 0.167 0.132
Pb 0.342 0.051 0.818
Pb 0.745 0.001 0.677
Pb 0.623 0.526 0.794
Pb 0.228 0.308 0.706
Pb 0.239 0.329 0.512
Pb 0.773 0.713 0.982
Pb 0.754 0.006 0.545
Pb 0.248 0.013 0.948
Pb 0.229 0.944 0.305
Pb 0.775 0.067 0.198
Pb 0.747 0.636 0.274
Pb 0.255 0.378 0.230
Pb 0.269 0.418 0.034
Pb 0.736 0.602 0.469
Pb 0.784 0.103 0.066
Pb 0.221 0.922 0.437
Br 0.087 0.595 0.805
Br 0.240 0.734 0.678
Br 0.242 0.725 0.552
Br 0.744 0.288 0.954
Br 0.740 0.220 0.310
Br 0.258 0.785 0.188
Br 0.279 0.837 0.064
Br 0.734 0.202 0.431
O 0.597 0.265 0.842
O 0.169 0.094 0.880
O 0.001 0.229 0.657
O 0.565 0.772 0.840
O 0.488 0.248 0.660
O 0.695 0.900 0.612
O 0.007 0.228 0.561
O 0.023 0.763 0.934
O 0.494 0.248 0.558
O 0.542 0.813 0.933
O 0.973 0.718 0.323
O 0.282 0.036 0.371
O 0.031 0.292 0.181
O 0.486 0.697 0.320
O 0.518 0.314 0.184
O 0.719 0.982 0.131
O 0.038 0.326 0.084
O 0.967 0.702 0.419
O 0.524 0.345 0.081
O 0.480 0.681 0.423
Ba has 6 or 7 Br/O at 2.64–3.84 Å (uncounted ones from 3.81); Ca has 6 or 7 Br/O at 2.31–3.14 Å; Pb has 3 or 4 Br/O at 2.13–3.23 Å.
Volume 23.17 Å³/atom. Energy +22.2 meV/atom.
By those neighbours, the Ba polyhedra share corners with one another and form isolated groups and chains; no two Ca share an anion; the Pb polyhedra share corners with one another and form chains and sheets. All the bonds between cations and anions together form sheets.

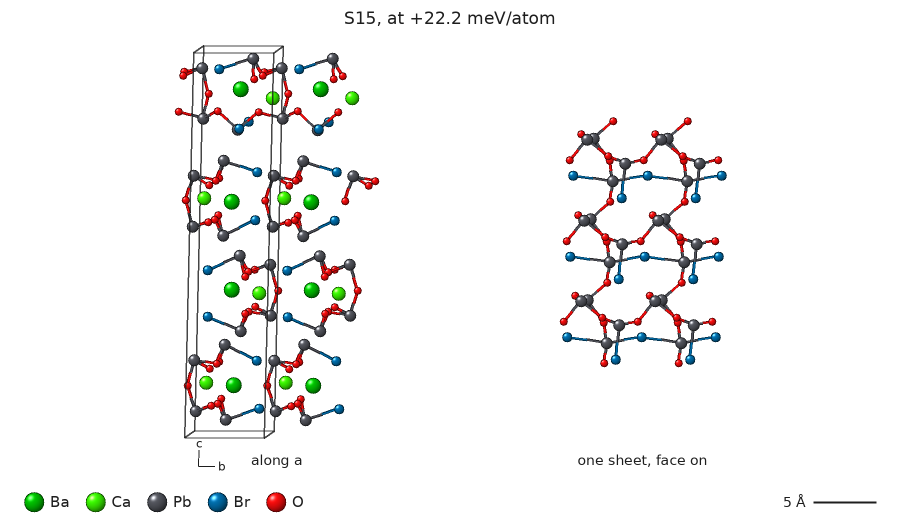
S15, at +22.2 meV/atom, seen along a (left) and as one sheet, face on (right), with its conventional cell outlined. The bonds of Ba and Ca are left out.

S16, with 52 atoms in the cell that was calculated:
P1; a 6.856, b 12.322, c 13.841, α 89.9, β 88.9, γ 89.7
Ba 0.886 0.015 0.179
Ba 0.166 0.014 0.446
Ba 0.731 0.519 0.217
Ba 0.375 0.976 0.699
Ca 0.023 0.510 0.487
Ca 0.622 0.993 0.944
Ca 0.270 0.484 0.713
Ca 0.529 0.486 0.972
Pb 0.936 0.274 0.061
Pb 0.729 0.262 0.353
Pb 0.167 0.303 0.311
Pb 0.460 0.239 0.083
Pb 0.925 0.730 0.057
Pb 0.717 0.791 0.349
Pb 0.155 0.743 0.308
Pb 0.454 0.777 0.070
Pb 0.419 0.275 0.576
Pb 0.219 0.218 0.843
Pb 0.666 0.251 0.821
Pb 0.949 0.233 0.592
Pb 0.421 0.719 0.561
Pb 0.224 0.729 0.835
Pb 0.673 0.700 0.813
Pb 0.944 0.755 0.587
Br 0.198 0.011 0.005
Br 0.427 0.017 0.252
Br 0.219 0.500 0.132
Br 0.414 0.514 0.393
Br 0.660 0.996 0.509
Br 0.889 0.965 0.774
Br 0.688 0.504 0.627
Br 0.957 0.476 0.872
O 0.679 0.375 0.088
O 0.715 0.141 0.036
O 0.919 0.410 0.352
O 0.988 0.204 0.430
O 0.930 0.225 0.222
O 0.725 0.873 0.065
O 0.656 0.636 0.050
O 0.972 0.894 0.328
O 0.943 0.688 0.428
O 0.895 0.710 0.219
O 0.149 0.374 0.584
O 0.216 0.137 0.605
O 0.435 0.309 0.932
O 0.477 0.108 0.831
O 0.413 0.311 0.734
O 0.198 0.853 0.559
O 0.166 0.621 0.609
O 0.472 0.810 0.910
O 0.420 0.585 0.840
O 0.447 0.767 0.715
Ba has 6 or 7 Br/O at 2.53–3.56 Å (uncounted ones from 3.63); Ca has 6 Br/O at 2.32–3.22 Å; Pb has 3 or 4 Br/O at 2.16–3.32 Å (uncounted ones from 3.29).
Volume 22.48 Å³/atom. Energy +22.6 meV/atom.
By those neighbours, the Ba polyhedra share corners and faces with one another and form isolated groups and chains; the Ca polyhedra share corners and edges with one another and form isolated groups and chains; the Pb polyhedra share corners, edges and faces with one another and form chains. All the bonds between cations and anions together form a three-dimensional network.

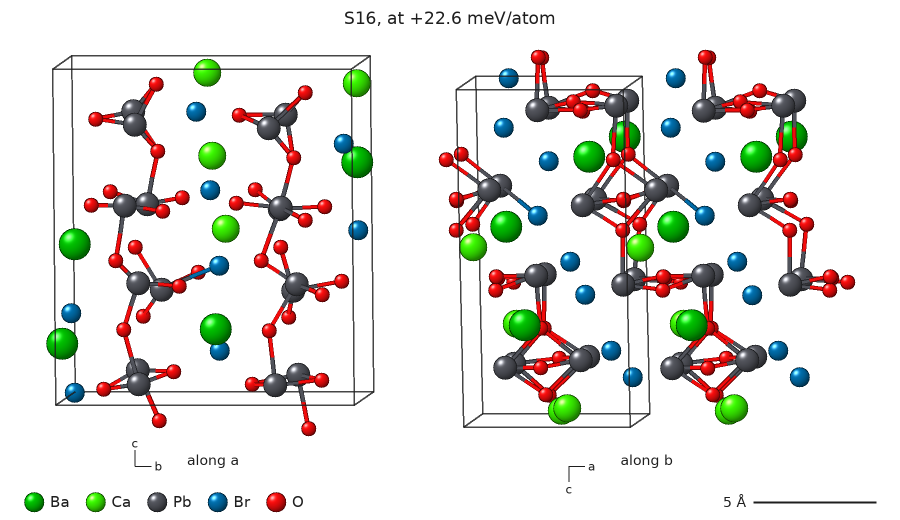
S16, at +22.6 meV/atom, seen along a (left) and along b (right), with its conventional cell outlined. The bonds of Ba and Ca are left out.

S17, with 52 atoms in the cell that was calculated:
P1; a 6.855, b 12.300, c 13.891, α 91.3, β 91.3, γ 90.6
Ba 0.618 0.013 0.691
Ba 0.763 0.521 0.726
Ba 0.274 0.483 0.217
Ba 0.012 0.487 0.474
Ca 0.382 0.012 0.956
Ca 0.472 0.514 0.982
Ca 0.154 0.983 0.179
Ca 0.879 0.989 0.443
Pb 0.776 0.259 0.849
Pb 0.331 0.292 0.822
Pb 0.045 0.229 0.591
Pb 0.572 0.269 0.568
Pb 0.787 0.798 0.857
Pb 0.345 0.753 0.819
Pb 0.044 0.787 0.583
Pb 0.577 0.731 0.567
Pb 0.292 0.193 0.346
Pb 0.849 0.229 0.312
Pb 0.550 0.228 0.083
Pb 0.076 0.259 0.071
Pb 0.280 0.759 0.343
Pb 0.837 0.719 0.308
Pb 0.552 0.767 0.086
Pb 0.074 0.736 0.068
Br 0.297 0.013 0.519
Br 0.094 0.022 0.787
Br 0.294 0.500 0.662
Br 0.067 0.520 0.905
Br 0.825 0.995 0.036
Br 0.566 0.976 0.281
Br 0.771 0.501 0.142
Br 0.538 0.483 0.408
O 0.830 0.365 0.605
O 0.583 0.403 0.859
O 0.525 0.184 0.925
O 0.562 0.221 0.725
O 0.789 0.131 0.546
O 0.772 0.878 0.571
O 0.532 0.902 0.846
O 0.565 0.692 0.931
O 0.604 0.723 0.728
O 0.850 0.643 0.571
O 0.342 0.361 0.059
O 0.066 0.277 0.434
O 0.038 0.081 0.315
O 0.101 0.289 0.230
O 0.284 0.122 0.088
O 0.298 0.870 0.053
O 0.022 0.815 0.423
O 0.085 0.611 0.331
O 0.068 0.806 0.222
O 0.330 0.636 0.099
Ba has 6 or 7 Br/O at 2.55–3.59 Å (uncounted ones from 3.62); Ca has 6 Br/O at 2.28–3.23 Å; Pb has 3 or 4 Br/O at 2.17–3.30 Å (uncounted ones from 3.33).
Volume 22.51 Å³/atom. Energy +22.7 meV/atom.
By those neighbours, the Ba polyhedra share corners and edges with one another and form isolated groups and chains; the Ca polyhedra share corners and edges with one another and form isolated groups and chains; the Pb polyhedra share corners, edges and faces with one another and form chains. All the bonds between cations and anions together form a three-dimensional network.

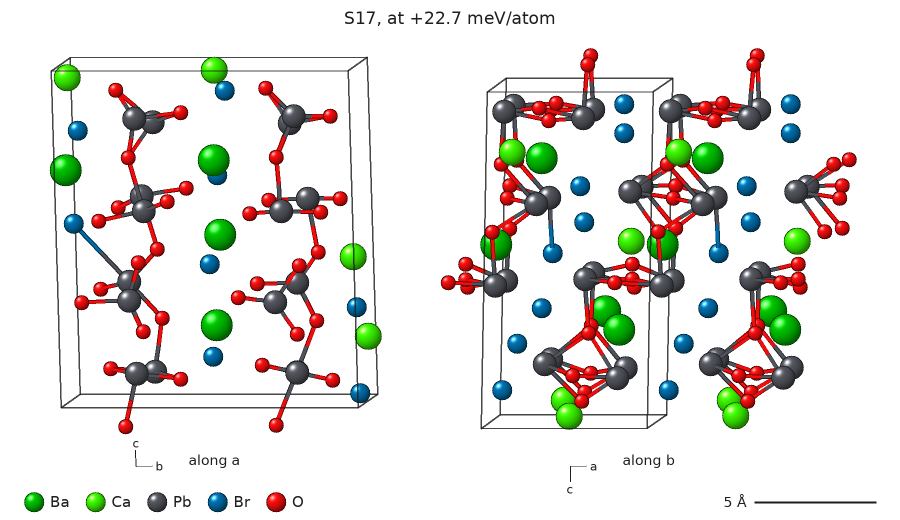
S17, at +22.7 meV/atom, seen along a (left) and along b (right), with its conventional cell outlined. The bonds of Ba and Ca are left out.

S18, with 52 atoms in the cell that was calculated:
Pm; a 6.852, b 12.366, c 13.858, α 90.0, β 91.7, γ 90.0
Ba 1b 0.772 0.500 0.831
Ba 1b 0.095 0.500 0.551
Ba 1a 0.108 0.000 0.292
Ba 1b 0.345 0.500 0.309
Ca 1a 0.454 0.000 0.991
Ca 1b 0.531 0.500 0.066
Ca 1a 0.688 0.000 0.769
Ca 1a 0.930 0.000 0.541
Pb 2c 0.839 0.229 0.932
Pb 2c 0.643 0.262 0.657
Pb 2c 0.086 0.220 0.692
Pb 2c 0.365 0.258 0.918
Pb 2c 0.345 0.785 0.431
Pb 2c 0.138 0.731 0.150
Pb 2c 0.577 0.779 0.184
Pb 2c 0.875 0.725 0.421
Br 1b 0.098 0.500 0.002
Br 1b 0.303 0.500 0.758
Br 1a 0.645 0.000 0.370
Br 1a 0.833 0.000 0.097
Br 1b 0.579 0.500 0.516
Br 1b 0.827 0.500 0.238
Br 1a 0.100 0.000 0.860
Br 1a 0.361 0.000 0.620
O 2c 0.587 0.129 0.883
O 2c 0.616 0.360 0.958
O 2c 0.829 0.117 0.661
O 2c 0.907 0.317 0.580
O 2c 0.857 0.300 0.783
O 2c 0.154 0.641 0.410
O 2c 0.065 0.869 0.442
O 2c 0.396 0.631 0.164
O 2c 0.362 0.832 0.064
O 2c 0.313 0.820 0.270
Ba has 6 or 7 Br/O at 2.61–3.66 Å; Ca has 6 Br/O at 2.32–3.12 Å; Pb has 3 O at 2.17–2.33 Å.
Volume 22.57 Å³/atom. Energy +22.8 meV/atom.
By those neighbours, the Ba polyhedra share corners and faces with one another and form isolated groups and chains; the Ca polyhedra share corners and edges with one another and form isolated groups and chains; the Pb polyhedra share corners, edges and faces with one another and form chains. All the bonds between cations and anions together form a three-dimensional network.

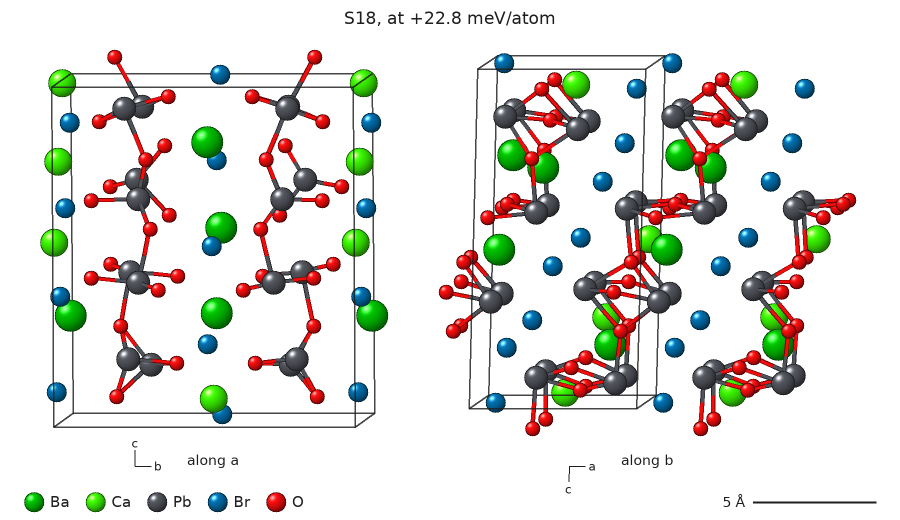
S18, at +22.8 meV/atom, seen along a (left) and along b (right), with its conventional cell outlined. The bonds of Ba and Ca are left out.

S19, with 39 atoms in the cell that was calculated:
P1; a 5.975, b 8.845, c 19.372, α 89.8, β 89.4, γ 70.3
Ba 0.611 0.668 0.051
Ba 0.760 0.668 0.384
Ba 0.601 0.668 0.718
Ca 0.280 0.669 0.251
Ca 0.084 0.668 0.584
Ca 0.102 0.668 0.917
Pb 0.051 0.030 0.330
Pb 0.412 0.307 0.330
Pb 0.860 0.422 0.224
Pb 0.614 0.915 0.224
Pb 0.943 0.028 0.662
Pb 0.304 0.307 0.663
Pb 0.747 0.421 0.557
Pb 0.501 0.914 0.557
Pb 0.963 0.029 0.996
Pb 0.324 0.307 0.997
Pb 0.770 0.421 0.891
Pb 0.523 0.916 0.891
Br 0.104 0.921 0.135
Br 0.356 0.416 0.135
Br 0.011 0.920 0.468
Br 0.262 0.416 0.468
Br 0.050 0.912 0.801
Br 0.294 0.424 0.801
O 0.918 0.846 0.296
O 0.396 0.859 0.311
O 0.587 0.477 0.311
O 0.095 0.491 0.296
O 0.658 0.668 0.191
O 0.770 0.858 0.642
O 0.265 0.844 0.630
O 0.441 0.491 0.630
O 0.960 0.477 0.642
O 0.703 0.668 0.524
O 0.792 0.857 0.977
O 0.282 0.846 0.963
O 0.460 0.490 0.963
O 0.981 0.479 0.977
O 0.708 0.668 0.857
Ba has 7 Br/O at 2.66–3.63 Å; Ca has 7 Br/O at 2.33–3.10 Å; Pb has 3 Br/O at 2.13–2.88 Å.
Volume 24.71 Å³/atom. Energy +23.1 meV/atom.

S20, with 52 atoms in the cell that was calculated:
P1; a 8.774, b 8.997, c 16.249, α 103.7, β 103.8, γ 96.3
Ba 0.466 0.014 0.740
Ba 0.014 0.491 0.268
Ba 0.967 0.514 0.738
Ba 0.510 0.983 0.261
Ca 0.717 0.647 0.136
Ca 0.038 0.914 0.263
Ca 0.928 0.080 0.745
Ca 0.545 0.415 0.259
Pb 0.655 0.711 0.611
Pb 0.436 0.570 0.750
Pb 0.835 0.795 0.399
Pb 0.206 0.587 0.544
Pb 0.285 0.924 0.462
Pb 0.082 0.727 0.066
Pb 0.394 0.792 0.944
Pb 0.779 0.857 0.880
Pb 0.155 0.212 0.611
Pb 0.336 0.293 0.396
Pb 0.710 0.076 0.541
Pb 0.780 0.420 0.460
Pb 0.584 0.217 0.063
Pb 0.904 0.283 0.946
Pb 0.197 0.159 0.128
Pb 0.272 0.357 0.881
Br 0.059 0.827 0.636
Br 0.439 0.686 0.374
Br 0.370 0.578 0.121
Br 0.164 0.984 0.887
Br 0.563 0.310 0.626
Br 0.942 0.193 0.371
Br 0.783 0.980 0.110
Br 0.676 0.517 0.942
O 0.178 0.470 0.642
O 0.256 0.218 0.748
O 0.295 0.038 0.361
O 0.420 0.714 0.642
O 0.071 0.785 0.372
O 0.249 0.313 0.261
O 0.197 0.941 0.166
O 0.261 0.584 0.844
O 0.982 0.671 0.162
O 0.508 0.828 0.845
O 0.683 0.965 0.642
O 0.770 0.724 0.747
O 0.794 0.538 0.361
O 0.923 0.211 0.638
O 0.569 0.280 0.366
O 0.753 0.812 0.268
O 0.712 0.414 0.164
O 0.767 0.082 0.843
O 0.458 0.174 0.155
O 0.005 0.329 0.845
Ba has 7 or 9 Br/O at 2.62–3.83 Å (uncounted ones from 3.88); Ca has 6 or 7 Br/O at 2.22–3.15 Å (uncounted ones from 3.00); Pb has 3 or 6 Br/O at 2.10–3.50 Å (uncounted ones from 3.11).
Volume 22.90 Å³/atom. Energy +23.1 meV/atom.
By those neighbours, the Ba polyhedra share corners with one another and form chains; the Ca polyhedra share edges and faces with one another and form isolated groups; the Pb polyhedra share corners and edges with one another and form chains and sheets. All the bonds between cations and anions together form sheets.

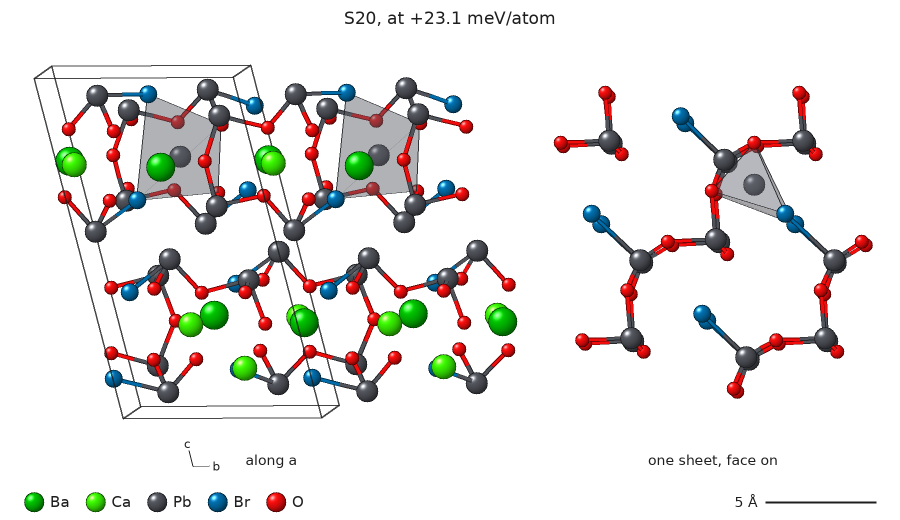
S20, at +23.1 meV/atom, seen along a (left) and as one sheet, face on (right), with its conventional cell outlined. Polyhedra are drawn round Pb where four to nine neighbours enclose it, and the bonds of Ba and Ca are left out.

S21, with 52 atoms in the cell that was calculated:
P1; a 5.978, b 12.927, c 17.168, α 81.7, β 85.2, γ 89.7
Ba 0.293 0.144 0.912
Ba 0.913 0.234 0.420
Ba 0.139 0.644 0.912
Ba 0.755 0.734 0.420
Ca 0.626 0.445 0.911
Ca 0.431 0.036 0.420
Ca 0.812 0.944 0.913
Ca 0.243 0.536 0.420
Pb 0.197 0.427 0.790
Pb 0.341 0.120 0.598
Pb 0.807 0.095 0.735
Pb 0.759 0.473 0.542
Pb 0.918 0.017 0.301
Pb 0.720 0.027 0.090
Pb 0.422 0.184 0.242
Pb 0.144 0.381 0.033
Pb 0.298 0.927 0.792
Pb 0.245 0.620 0.597
Pb 0.712 0.597 0.734
Pb 0.858 0.972 0.542
Pb 0.817 0.518 0.300
Pb 0.629 0.526 0.090
Pb 0.329 0.684 0.240
Pb 0.241 0.880 0.034
Br 0.706 0.295 0.785
Br 0.271 0.337 0.543
Br 0.327 0.384 0.295
Br 0.672 0.245 0.024
Br 0.788 0.794 0.789
Br 0.347 0.837 0.544
Br 0.412 0.884 0.292
Br 0.736 0.745 0.039
O 0.560 0.028 0.826
O 0.250 0.355 0.912
O 0.136 0.086 0.508
O 0.047 0.051 0.819
O 0.621 0.107 0.514
O 0.178 0.118 0.335
O 0.868 0.445 0.421
O 0.518 0.994 0.999
O 0.666 0.141 0.325
O 0.878 0.494 0.999
O 0.432 0.552 0.817
O 0.190 0.854 0.912
O 0.006 0.607 0.514
O 0.916 0.529 0.824
O 0.493 0.586 0.507
O 0.050 0.642 0.326
O 0.806 0.944 0.422
O 0.390 0.516 0.005
O 0.535 0.618 0.332
O 0.003 0.013 0.008
Ba has 7 Br/O at 2.67–3.55 Å; Ca has 7 Br/O at 2.34–3.16 Å; Pb has 3 Br/O at 2.13–2.91 Å.
Volume 25.16 Å³/atom. Energy +23.2 meV/atom.

S22, with 52 atoms in the cell that was calculated:
Pm; a 5.964, b 15.502, c 12.945, α 90.0, β 90.2, γ 90.0
Ba 1b 0.296 0.500 0.767
Ba 1b 0.790 0.500 0.550
Ba 1a 0.687 0.000 0.237
Ba 1b 0.191 0.500 0.264
Ca 1a 0.339 0.000 0.925
Ca 1a 0.820 0.000 0.747
Ca 1a 0.176 0.000 0.440
Ca 1b 0.669 0.500 0.068
Pb 2c 0.798 0.130 0.965
Pb 2c 0.279 0.362 0.529
Pb 2c 0.296 0.192 0.812
Pb 2c 0.781 0.297 0.690
Pb 2c 0.710 0.130 0.485
Pb 2c 0.209 0.367 0.025
Pb 2c 0.214 0.192 0.321
Pb 2c 0.714 0.301 0.171
Br 2c 0.215 0.135 0.607
Br 2c 0.722 0.372 0.893
Br 2c 0.277 0.127 0.107
Br 2c 0.777 0.350 0.382
O 2c 0.560 0.098 0.834
O 1a 0.781 0.000 0.551
O 2c 0.534 0.391 0.646
O 2c 0.060 0.091 0.854
O 2c 0.037 0.390 0.655
O 1b 0.283 0.500 0.976
O 2c 0.445 0.094 0.371
O 1a 0.718 0.000 0.020
O 2c 0.455 0.396 0.153
O 2c 0.954 0.101 0.356
O 2c 0.942 0.404 0.135
O 1b 0.254 0.500 0.478
Ba has 7 Br/O at 2.59–3.72 Å (uncounted ones from 3.33); Ca has 5 or 7 Br/O at 2.32–3.09 Å; Pb has 3 or 4 Br/O at 2.14–3.35 Å (uncounted ones from 3.37).
Volume 23.02 Å³/atom. Energy +23.4 meV/atom.

S23, with 52 atoms in the cell that was calculated:
P1; a 6.861, b 12.311, c 13.880, α 89.6, β 88.6, γ 89.8
Ba 0.461 0.932 0.844
Ba 0.593 0.426 0.815
Ba 0.687 0.898 0.098
Ba 0.958 0.893 0.356
Ca 0.317 0.423 0.551
Ca 0.217 0.920 0.588
Ca 0.078 0.396 0.327
Ca 0.812 0.400 0.063
Pb 0.613 0.171 0.686
Pb 0.170 0.207 0.722
Pb 0.891 0.155 0.954
Pb 0.411 0.188 0.976
Pb 0.616 0.700 0.688
Pb 0.172 0.663 0.719
Pb 0.889 0.679 0.955
Pb 0.416 0.641 0.969
Pb 0.116 0.640 0.196
Pb 0.673 0.605 0.230
Pb 0.389 0.672 0.452
Pb 0.915 0.633 0.475
Pb 0.129 0.129 0.193
Pb 0.688 0.171 0.228
Pb 0.389 0.136 0.457
Pb 0.922 0.187 0.470
Br 0.949 0.942 0.762
Br 0.653 0.416 0.409
Br 0.127 0.410 0.907
Br 0.923 0.429 0.645
Br 0.391 0.390 0.166
Br 0.176 0.916 0.033
Br 0.652 0.903 0.531
Br 0.421 0.889 0.288
O 0.399 0.600 0.606
O 0.633 0.056 0.984
O 0.670 0.288 0.947
O 0.419 0.315 0.676
O 0.408 0.145 0.817
O 0.356 0.096 0.619
O 0.685 0.542 0.973
O 0.622 0.777 0.946
O 0.363 0.808 0.701
O 0.426 0.618 0.810
O 0.924 0.493 0.201
O 0.170 0.535 0.430
O 0.135 0.769 0.496
O 0.904 0.220 0.108
O 0.901 0.686 0.318
O 0.875 0.023 0.217
O 0.119 0.042 0.460
O 0.192 0.282 0.463
O 0.864 0.703 0.116
O 0.947 0.222 0.310
Ba has 6 or 7 Br/O at 2.53–3.72 Å (uncounted ones from 3.65); Ca has 6 Br/O at 2.30–3.19 Å; Pb has 3 O at 2.18–2.36 Å.
Volume 22.54 Å³/atom. Energy +23.5 meV/atom.

S24, with 52 atoms in the cell that was calculated:
P1; a 5.936, b 13.253, c 15.004, α 90.4, β 90.9, γ 90.4
Ba 0.764 0.720 0.233
Ba 0.297 0.760 0.747
Ba 0.667 0.244 0.264
Ba 0.147 0.261 0.733
Ca 0.359 0.948 0.252
Ca 0.815 0.559 0.744
Ca 0.146 0.443 0.257
Ca 0.625 0.065 0.734
Pb 0.798 0.983 0.121
Pb 0.277 0.521 0.880
Pb 0.253 0.830 0.058
Pb 0.775 0.678 0.947
Pb 0.780 0.683 0.547
Pb 0.426 0.856 0.478
Pb 0.278 0.521 0.608
Pb 0.857 0.949 0.367
Pb 0.687 0.466 0.114
Pb 0.176 0.024 0.871
Pb 0.186 0.315 0.055
Pb 0.688 0.178 0.936
Pb 0.660 0.161 0.524
Pb 0.189 0.324 0.459
Pb 0.158 0.022 0.602
Pb 0.685 0.487 0.390
Br 0.231 0.620 0.121
Br 0.671 0.890 0.901
Br 0.768 0.862 0.665
Br 0.191 0.641 0.374
Br 0.296 0.105 0.106
Br 0.761 0.384 0.875
Br 0.745 0.385 0.614
Br 0.193 0.137 0.350
O 0.702 0.034 0.258
O 0.760 0.524 0.248
O 0.546 0.628 0.843
O 0.539 0.860 0.142
O 0.033 0.648 0.852
O 0.267 0.972 0.736
O 0.544 0.628 0.645
O 0.560 0.844 0.345
O 0.036 0.643 0.639
O 0.051 0.874 0.176
O 0.414 0.368 0.158
O 0.629 0.995 0.472
O 0.418 0.151 0.843
O 0.932 0.345 0.151
O 0.906 0.129 0.831
O 0.198 0.471 0.744
O 0.406 0.145 0.626
O 0.416 0.379 0.358
O 0.894 0.126 0.634
O 0.929 0.366 0.366
Ba has 6 to 8 Br/O at 2.61–3.67 Å (uncounted ones from 3.77); Ca has 6 or 7 Br/O at 2.29–3.17 Å; Pb has 2 to 4 Br/O at 2.11–3.19 Å (uncounted ones from 3.27).
Volume 22.69 Å³/atom. Energy +23.5 meV/atom.

S25, with 26 atoms in the cell that was calculated:
P-1; a 7.351, b 8.035, c 12.257, α 102.8, β 96.7, γ 113.0
Ba 2i 0.427 0.724 0.862
Ca 1b 0.000 0.000 0.500
Ca 1a 0.000 0.000 0.000
Pb 2i 0.386 0.779 0.515
Pb 2i 0.808 0.104 0.739
Pb 2i 0.936 0.723 0.745
Pb 2i 0.347 0.129 0.787
Br 2i 0.789 0.599 0.378
Br 2i 0.789 0.599 0.996
O 2i 0.701 0.004 0.539
O 2i 0.037 0.973 0.680
O 2i 0.217 0.927 0.891
O 2i 0.777 0.875 0.826
O 2i 0.444 0.914 0.701
Ba has 6 Br/O at 2.52–3.55 Å (uncounted ones from 3.55); Ca has 6 Br/O at 2.26–2.97 Å; Pb has 3 or 4 O at 2.17–2.43 Å.
Volume 24.35 Å³/atom. Energy +23.7 meV/atom.
By those neighbours, the Ba polyhedra share edges with one another and form isolated groups; no two Ca share an anion; the Pb polyhedra share corners and edges with one another and form chains. All the bonds between cations and anions together form a three-dimensional network.

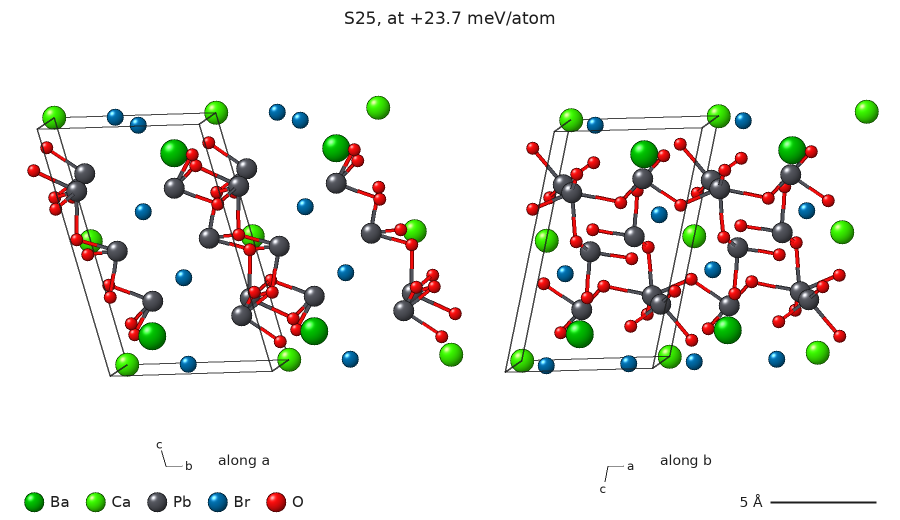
S25, at +23.7 meV/atom, seen along a (left) and along b (right), with its conventional cell outlined. The bonds of Ba and Ca are left out.

S26, with 52 atoms in the cell that was calculated:
P1; a 6.869, b 12.223, c 13.944, α 90.9, β 91.0, γ 90.0
Ba 0.394 0.152 0.813
Ba 0.327 0.679 0.106
Ba 0.866 0.183 0.326
Ba 0.152 0.184 0.066
Ca 0.519 0.652 0.854
Ca 0.787 0.656 0.598
Ca 0.691 0.152 0.565
Ca 0.022 0.684 0.375
Pb 0.382 0.867 0.697
Pb 0.825 0.908 0.726
Pb 0.112 0.444 0.946
Pb 0.590 0.405 0.964
Pb 0.389 0.418 0.693
Pb 0.832 0.379 0.718
Pb 0.116 0.886 0.952
Pb 0.585 0.938 0.969
Pb 0.889 0.909 0.198
Pb 0.324 0.958 0.238
Pb 0.624 0.446 0.459
Pb 0.091 0.398 0.473
Pb 0.877 0.476 0.197
Pb 0.312 0.429 0.240
Pb 0.616 0.898 0.459
Pb 0.093 0.933 0.477
Br 0.094 0.145 0.638
Br 0.351 0.676 0.516
Br 0.866 0.177 0.882
Br 0.098 0.644 0.758
Br 0.617 0.188 0.132
Br 0.822 0.664 0.021
Br 0.392 0.165 0.403
Br 0.629 0.689 0.285
O 0.639 0.485 0.615
O 0.373 0.542 0.969
O 0.328 0.309 0.930
O 0.631 0.755 0.720
O 0.607 0.466 0.811
O 0.603 0.966 0.613
O 0.309 0.029 0.965
O 0.390 0.794 0.944
O 0.583 0.269 0.685
O 0.574 0.960 0.811
O 0.073 0.062 0.213
O 0.896 0.544 0.466
O 0.820 0.305 0.486
O 0.115 0.401 0.108
O 0.053 0.369 0.312
O 0.125 0.581 0.243
O 0.835 0.032 0.448
O 0.874 0.798 0.500
O 0.148 0.866 0.113
O 0.098 0.862 0.320
Ba has 6 Br/O at 2.53–3.62 Å (uncounted ones from 3.65); Ca has 6 Br/O at 2.32–3.20 Å; Pb has 3 O at 2.17–2.40 Å.
Volume 22.51 Å³/atom. Energy +23.7 meV/atom.

S27, with 52 atoms in the cell that was calculated:
Pm; a 5.969, b 15.454, c 13.009, α 90.0, β 90.4, γ 90.0
Ba 1a 0.791 0.000 0.742
Ba 1b 0.320 0.500 0.768
Ba 1a 0.222 0.000 0.448
Ba 1b 0.183 0.500 0.269
Ca 1a 0.303 0.000 0.942
Ca 1b 0.834 0.500 0.571
Ca 1a 0.718 0.000 0.248
Ca 1b 0.663 0.500 0.071
Pb 2c 0.784 0.130 0.989
Pb 2c 0.290 0.367 0.529
Pb 2c 0.279 0.196 0.837
Pb 2c 0.787 0.303 0.685
Pb 2c 0.731 0.136 0.463
Pb 2c 0.205 0.368 0.029
Pb 2c 0.225 0.197 0.306
Pb 2c 0.714 0.304 0.185
Br 2c 0.239 0.143 0.623
Br 2c 0.719 0.369 0.893
Br 2c 0.281 0.136 0.104
Br 2c 0.775 0.371 0.392
O 2c 0.534 0.100 0.864
O 1a 0.750 0.000 0.520
O 2c 0.562 0.404 0.636
O 2c 0.041 0.095 0.872
O 2c 0.048 0.395 0.657
O 1b 0.287 0.500 0.978
O 2c 0.481 0.102 0.344
O 1a 0.739 0.000 0.059
O 2c 0.451 0.396 0.157
O 2c 0.966 0.102 0.337
O 2c 0.938 0.405 0.137
O 1b 0.209 0.500 0.480
Ba has 7 Br/O at 2.60–3.81 Å (uncounted ones from 3.28); Ca has 5 to 7 Br/O at 2.31–3.09 Å (uncounted ones from 3.01); Pb has 3 or 4 Br/O at 2.14–3.31 Å (uncounted ones from 3.36).
Volume 23.08 Å³/atom. Energy +23.7 meV/atom.

S28, with 26 atoms in the cell that was calculated:
P1; a 7.220, b 8.086, c 11.920, α 71.0, β 85.8, γ 69.9
Ba 0.627 0.745 0.128
Ba 0.836 0.328 0.698
Ca 0.994 0.002 0.510
Ca 0.972 0.008 0.995
Pb 0.548 0.806 0.497
Pb 0.216 0.143 0.206
Pb 0.138 0.739 0.268
Pb 0.701 0.116 0.259
Pb 0.263 0.861 0.766
Pb 0.377 0.235 0.855
Pb 0.722 0.883 0.775
Pb 0.413 0.250 0.508
Br 0.104 0.598 0.609
Br 0.836 0.413 0.402
Br 0.116 0.622 0.012
Br 0.746 0.402 0.958
O 0.298 0.010 0.561
O 0.037 0.992 0.325
O 0.851 0.894 0.177
O 0.244 0.936 0.117
O 0.491 0.932 0.306
O 0.166 0.103 0.832
O 0.668 0.993 0.925
O 0.681 0.021 0.472
O 0.955 0.991 0.703
O 0.535 0.191 0.688
Ba has 5 or 6 Br/O at 2.52–3.52 Å; Ca has 6 Br/O at 2.22–2.97 Å; Pb has 3 or 4 Br/O at 2.15–3.27 Å.
Volume 23.75 Å³/atom. Energy +23.8 meV/atom.

The lowest state's formation energy from the elements is -1.752 eV per atom. It lies at +25.4 meV/atom against the lowest mixture of the competing phases that were tried. At 0 K in this potential, BaCaPb4Br2O5 is unstable against decomposition into BaBr2, CaO and PbO. In this potential, at 100, 200, 300, 450, 600 and 750 K BaCaPb4Br2O5 is unstable, and would split into BaBr2, CaO and PbO; at 900 K it is unstable, and would split into Ba4Br6O, CaO, Pb13Br6O10 and PbO.
